# The statistical mechanics of K8MnZn2Co2Cu2PtF24

The nominal charges in K8MnZn2Co2Cu2PtF24 are K +1, Mn +2, Zn +2, Co +2, Cu +2, Pt +2 and F -1. This works out the orderings within each of its polymorphs, which polymorph is lowest at each temperature, and whether it would split into other compounds. These energies come from a learned interatomic potential, not from DFT, and are for static structures at zero pressure. Heights are in meV per atom above the lowest state that the search found. A structure is given by its space group, its conventional cell in Å and degrees, and one atom of each site, with its Wyckoff position and fractional coordinates. Wave vectors and meshes refer to the primitive cell that was calculated, which isn't always the one printed. An atom's neighbours are those within 1.2 times the distance of its nearest, with each distance scaled by the two atoms' covalent radii, and any within the sum of those radii.

## Exchanges

The energy in eV to exchange two atoms and relax, from the cheapest to the dearest exchange tried:
In S1, in a cell of 40 atoms: K with Mn, 1.12 to 1.94; K with Co, 1.68 to 2.33; K with Cu, 2.41 to 2.79; K with Zn, 1.35 to 2.39; K with Pt, 1.66 to 2.50; Mn with Co, 0.03 to 0.07; Mn with Cu, 0.17; Mn with Zn, 0.08; Mn with Pt, 0.59; Co with Cu, 0.12 to 0.20; Co with Zn, 0.00 to 0.01; Co with Pt, 0.57 to 0.61; Cu with Zn, 0.11 to 0.20; Cu with Pt, 0.11; Zn with Pt, 0.57 to 0.61.
In S12, in a cell of 40 atoms: K with Mn, 1.41 to 1.85; K with Co, 1.99 to 2.94; K with Cu, 2.15 to 3.69; K with Zn, 1.38 to 3.09; K with Pt, 1.42 to 3.08; Mn with Co, 0.09; Mn with Cu, 0.05 to 0.07; Mn with Zn, 0.05 to 0.11; Mn with Pt, 0.57; Co with Cu, 0.13 to 0.18; Co with Zn, 0.00 to 0.02; Co with Pt, 0.56 to 0.64; Cu with Zn, 0.01 to 0.12; Cu with Pt, 0.14 to 0.19; Zn with Pt, 0.55 to 0.57.
In S27, in a cell of 40 atoms: K with Mn, 1.41 to 1.93; K with Co, 2.04 to 3.27; K with Cu, 1.46 to 3.62; K with Zn, 1.43 to 2.52; K with Pt, 2.68 to 3.18; Mn with Co, 0.09 to 0.11; Mn with Cu, 0.05 to 0.07; Mn with Zn, 0.05 to 0.09; Mn with Pt, 0.55; Co with Cu, 0.00 to 0.16; Co with Zn, -0.01 to 0.00; Co with Pt, 0.56; Cu with Zn, 0.09 to 0.18; Cu with Pt, 0.14 to 0.16; Zn with Pt, 0.54 to 0.61.
In S41, in a cell of 40 atoms: K with Mn, 1.39 to 1.83; K with Co, 2.09 to 2.99; K with Cu, 1.44 to 3.56; K with Zn, 1.43 to 2.81; K with Pt, 1.32 to 3.12; Mn with Co, 0.09; Mn with Cu, 0.04 to 0.05; Mn with Zn, 0.03 to 0.09; Mn with Pt, 0.55; Co with Cu, 0.04 to 0.20; Co with Zn, -0.02 to 0.00; Co with Pt, 0.56 to 0.62; Cu with Zn, 0.09 to 0.16; Cu with Pt, 0.12 to 0.18; Zn with Pt, 0.54 to 0.55.
In S66, in a cell of 40 atoms: K with Mn, 1.05 to 2.04; K with Co, 1.64 to 2.58; K with Cu, 2.13 to 2.87; K with Zn, 1.47 to 2.58; K with Pt, 2.32 to 2.90; Mn with Co, -0.02 to 0.08; Mn with Cu, 0.09 to 0.20; Mn with Zn, 0.05 to 0.08; Mn with Pt, 0.58; Co with Cu, 0.02 to 0.15; Co with Zn, 0.00 to 0.02; Co with Pt, 0.48 to 0.52; Cu with Zn, -0.01 to 0.02; Cu with Pt, 0.15 to 0.17; Zn with Pt, 0.47 to 0.57.
In S68, in a cell of 40 atoms: K with Mn, 1.04 to 1.91; K with Co, 1.71 to 2.88; K with Cu, 1.52 to 3.03; K with Zn, 2.07 to 2.57; K with Pt, 2.36 to 2.93; Mn with Co, -0.02 to 0.09; Mn with Cu, 0.09 to 0.22; Mn with Zn, 0.07; Mn with Pt, 0.57; Co with Cu, 0.02 to 0.03; Co with Zn, 0.00 to 0.02; Co with Pt, 0.55 to 0.57; Cu with Zn, 0.11 to 0.15; Cu with Pt, 0.13 to 0.15; Zn with Pt, 0.48 to 0.52.
In S102, in a cell of 40 atoms: K with Mn, 1.19 to 1.79; K with Co, 2.08 to 2.41; K with Cu, 1.76 to 2.63; K with Zn, 1.85 to 3.04; K with Pt, 2.30 to 2.98; Mn with Co, 0.01 to 0.04; Mn with Cu, 0.06; Mn with Zn, 0.01; Mn with Pt, 0.57; Co with Cu, 0.08 to 0.11; Co with Zn, 0.00 to 0.01; Co with Pt, 0.07 to 0.64; Cu with Zn, 0.00 to 0.01; Cu with Pt, 0.25; Zn with Pt, 0.52.
In S176, in a cell of 40 atoms: K with Mn, 1.76 to 2.83; K with Co, 1.03 to 3.02; K with Cu, 1.53 to 2.85; K with Zn, 2.15 to 2.41; K with Pt, 1.75 to 2.61; Mn with Co, -0.02 to 0.00; Mn with Cu, -0.07 to -0.01; Mn with Zn, -0.02 to 0.02; Mn with Pt, 0.44; Co with Cu, 0.04 to 0.17; Co with Zn, -0.01 to 0.00; Co with Pt, 0.40 to 0.49; Cu with Zn, 0.14 to 0.26; Cu with Pt, 0.10; Zn with Pt, -0.06 to 0.52.
In S199, in a cell of 40 atoms: K with Mn, 1.34 to 2.05; K with Co, 1.12 to 2.66; K with Cu, 1.62 to 3.14; K with Zn, 1.78 to 2.81; K with Pt, 1.41 to 2.34; Mn with Co, 0.01 to 0.11; Mn with Cu, 0.06 to 0.08; Mn with Zn, 0.08 to 0.11; Mn with Pt, 0.49; Co with Cu, 0.03 to 0.14; Co with Zn, -0.01 to 0.01; Co with Pt, 0.49 to 0.50; Cu with Zn, 0.06 to 0.21; Cu with Pt, 0.11 to 0.15; Zn with Pt, 0.45 to 0.53.
In S209, in a cell of 40 atoms: K with Mn, 1.94 to 2.03; K with Co, 1.65 to 2.61; K with Cu, 2.06 to 2.49; K with Zn, 1.89 to 3.40; K with Pt, 1.71 to 2.61; Mn with Co, -0.05 to -0.02; Mn with Cu, 0.06; Mn with Zn, -0.03 to -0.02; Mn with Pt, -0.01; Co with Cu, 0.00 to 0.09; Co with Zn, -0.01 to 0.00; Co with Pt, 0.33 to 0.47; Cu with Zn, 0.03 to 0.09; Cu with Pt, 0.24; Zn with Pt, 0.48 to 0.60.
In S289, in a cell of 40 atoms: K with Mn, 1.72; K with Co, 2.20 to 2.87; K with Cu, 1.54; K with Zn, 2.06 to 2.70; K with Pt, 1.30; Mn with Co, 0.08 to 0.13; Mn with Cu, 0.34; Mn with Zn, 0.10 to 0.14; Mn with Pt, 0.56; Co with Cu, 0.04 to 0.12; Co with Zn, 0.00 to 0.01; Co with Pt, 0.45 to 0.49; Cu with Zn, 0.02 to 0.08; Cu with Pt, 0.34; Zn with Pt, 0.44 to 0.48.

## Framework F1

Framework F1 was taken from state S1. In its cell of 40 atoms, Mn, Co, Cu, Zn and Pt share sites, which gives 5040 arrangements. With the shared sites taken as alike it has space group Imma, and 8 symmetry operations map the cell on itself. Symmetry leaves 636 distinct ones, and all were relaxed.

At 300 K, kT = 0.02585 eV. For F1, the 10 largest terms g exp(−ΔE/kT), with ΔE in eV for the cell of 40 atoms above its lowest ordering, and g the number of arrangements that an ordering stands for:
8 × exp(−0.0000/0.02585) = 8
4 × exp(−0.0069/0.02585) = 3.065
8 × exp(−0.0345/0.02585) = 2.105
8 × exp(−0.0686/0.02585) = 0.5623
8 × exp(−0.0706/0.02585) = 0.5221
8 × exp(−0.0722/0.02585) = 0.4892
8 × exp(−0.0726/0.02585) = 0.4817
8 × exp(−0.0732/0.02585) = 0.4707
8 × exp(−0.0849/0.02585) = 0.3
8 × exp(−0.0875/0.02585) = 0.2709
The other 626 orderings add 1.09.
Z = 17.36, so F = −kT ln Z = -0.0738 eV for the cell, or -1.84 meV/atom. The mean ΔE is 0.0257 eV, so S = ln Z + ⟨ΔE⟩/kT = 2.854 + 0.993 = 3.847 k for the cell, against ln 5040 = 8.525 k for a random arrangement.

At 900 K, kT = 0.07756 eV. For F1, the 10 largest terms g exp(−ΔE/kT), with ΔE in eV for the cell of 40 atoms above its lowest ordering, and g the number of arrangements that an ordering stands for:
8 × exp(−0.0000/0.07756) = 8
8 × exp(−0.0345/0.07756) = 5.126
4 × exp(−0.0069/0.07756) = 3.66
8 × exp(−0.0686/0.07756) = 3.302
8 × exp(−0.0706/0.07756) = 3.221
8 × exp(−0.0722/0.07756) = 3.152
8 × exp(−0.0726/0.07756) = 3.136
8 × exp(−0.0732/0.07756) = 3.111
8 × exp(−0.0849/0.07756) = 2.678
8 × exp(−0.0875/0.07756) = 2.588
The other 626 orderings add 30.51.
Z = 68.48, so F = −kT ln Z = -0.3278 eV for the cell, or -8.19 meV/atom. The mean ΔE is 0.1080 eV, so S = ln Z + ⟨ΔE⟩/kT = 4.227 + 1.392 = 5.619 k for the cell, against ln 5040 = 8.525 k for a random arrangement.

The lowest ordering of F1:
P1; a 5.814, b 9.913, c 10.089, α 101.2, β 105.5, γ 90.5
K 0.686 0.164 0.669
K 0.063 0.287 0.433
K 0.947 0.902 0.182
K 0.276 0.039 0.911
K 0.155 0.669 0.670
K 0.594 0.786 0.432
K 0.473 0.412 0.191
K 0.802 0.551 0.920
Mn 0.874 0.226 0.051
Zn 0.126 0.976 0.542
Zn 0.500 0.101 0.301
Co 0.249 0.352 0.802
Co 0.623 0.476 0.559
Cu 0.708 0.862 0.787
Cu 0.041 0.591 0.315
Pt 0.375 0.726 0.052
F 0.439 0.912 0.656
F 0.076 0.783 0.424
F 0.063 0.288 0.922
F 0.206 0.164 0.674
F 0.817 0.044 0.425
F 0.441 0.418 0.685
F 0.797 0.639 0.180
F 0.265 0.550 0.914
F 0.309 0.035 0.417
F 0.483 0.903 0.189
F 0.955 0.814 0.921
F 0.685 0.163 0.181
F 0.933 0.407 0.676
F 0.545 0.287 0.428
F 0.455 0.802 0.901
F 0.675 0.670 0.679
F 0.309 0.540 0.446
F 0.945 0.920 0.664
F 0.189 0.137 0.163
F 0.750 0.050 0.898
F 0.802 0.533 0.437
F 0.999 0.401 0.204
F 0.561 0.315 0.940
F 0.296 0.650 0.202
K has 9 to 12 F at 2.57–3.12 Å (uncounted ones from 3.10); Mn has 6 F at 2.07–2.17 Å; Zn has 6 F at 1.97–2.08 Å; Co has 6 F at 1.97–2.08 Å; Cu has 4 F at 1.83–1.99 Å; Pt has 4 F at 1.97–1.99 Å.
Volume 13.72 Å³/atom. Energy 0.0 meV/atom.

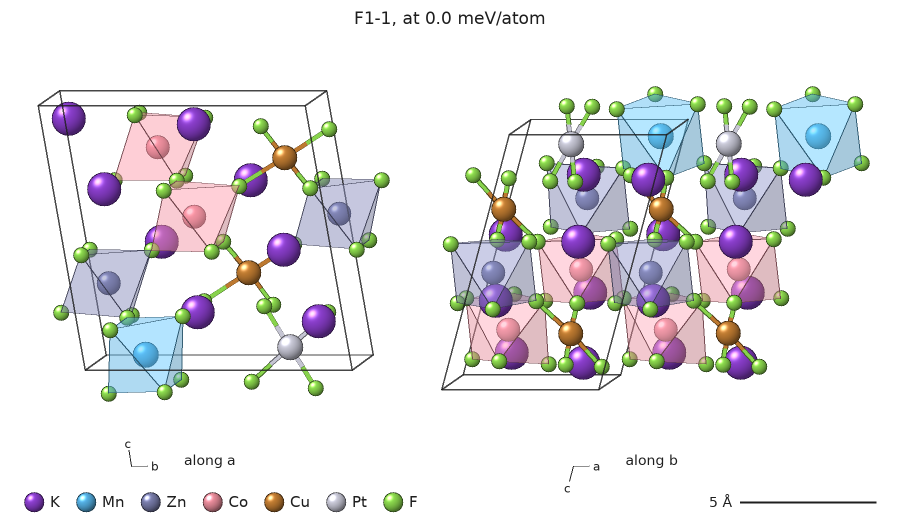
F1-1, at 0.0 meV/atom, seen along a (left) and along b (right), with its conventional cell outlined. Polyhedra are drawn round Mn, Zn and Co, and the bonds of K are left out.

The special quasirandom structure of F1, relaxed:
P1; a 5.775, b 9.979, c 10.036, α 80.0, β 73.5, γ 89.8
K 0.976 0.163 0.329
K 0.383 0.298 0.568
K 0.235 0.911 0.822
K 0.606 0.037 0.076
K 0.491 0.655 0.333
K 0.870 0.782 0.580
K 0.752 0.426 0.814
K 0.099 0.540 0.074
Mn 0.045 0.844 0.207
Zn 0.539 0.353 0.202
Zn 0.424 0.977 0.451
Co 0.808 0.100 0.691
Co 0.665 0.727 0.952
Cu 0.939 0.472 0.449
Cu 0.313 0.611 0.698
Pt 0.177 0.231 0.945
F 0.268 0.905 0.319
F 0.367 0.789 0.579
F 0.815 0.287 0.058
F 0.486 0.162 0.325
F 0.584 0.046 0.584
F 0.242 0.417 0.340
F 0.498 0.670 0.811
F 0.588 0.539 0.074
F 0.094 0.026 0.560
F 0.735 0.918 0.828
F 0.824 0.785 0.092
F 0.539 0.177 0.828
F 0.747 0.409 0.308
F 0.875 0.289 0.564
F 0.346 0.786 0.061
F 0.001 0.651 0.330
F 0.138 0.547 0.586
F 0.745 0.914 0.345
F 0.041 0.158 0.788
F 0.093 0.032 0.079
F 0.651 0.532 0.562
F 0.264 0.434 0.818
F 0.308 0.297 0.106
F 0.977 0.671 0.838
K has 11 or 12 F at 2.64–3.21 Å (uncounted ones from 3.29); Mn has 6 F at 2.06–2.09 Å; Zn has 6 F at 1.96–2.06 Å; Co has 6 F at 1.98–2.08 Å; Cu has 6 F at 1.89–2.26 Å; Pt has 6 F at 2.16–2.20 Å.
Volume 13.63 Å³/atom. Energy +12.6 meV/atom.

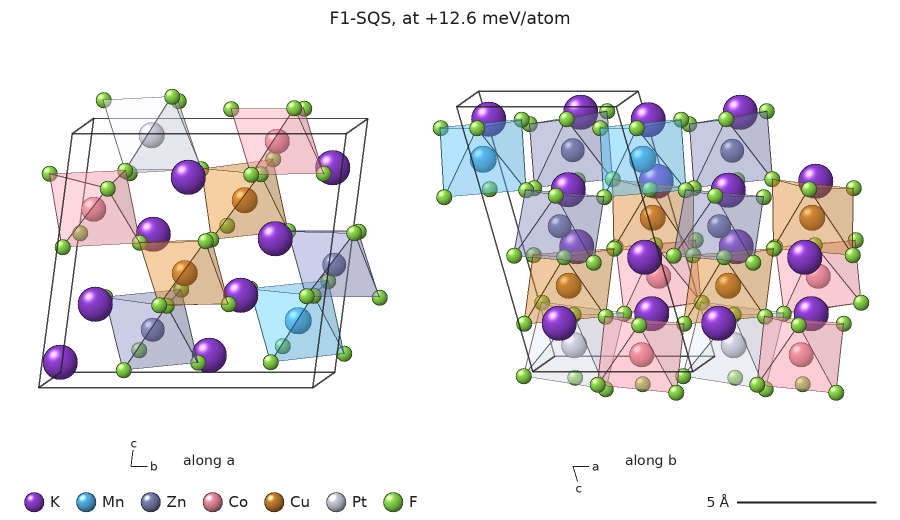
F1-SQS, at +12.6 meV/atom, seen along a (left) and along b (right), with its conventional cell outlined. Polyhedra are drawn round Mn, Zn, Co, Cu and Pt, and the bonds of K are left out.

## Framework F2

Framework F2 was taken from state S102. In its cell of 40 atoms, Mn, Co, Cu, Zn and Pt share sites, which gives 5040 arrangements. With the shared sites taken as alike it has space group P-1, and 8 symmetry operations map the cell on itself. Symmetry leaves 648 distinct ones, and all were relaxed.

At 300 K, kT = 0.02585 eV. For F2, the 10 largest terms g exp(−ΔE/kT), with ΔE in eV for the cell of 40 atoms above its lowest ordering, and g the number of arrangements that an ordering stands for:
8 × exp(−0.0000/0.02585) = 8
8 × exp(−0.0122/0.02585) = 4.99
8 × exp(−0.0130/0.02585) = 4.831
8 × exp(−0.0147/0.02585) = 4.527
8 × exp(−0.0175/0.02585) = 4.069
8 × exp(−0.0208/0.02585) = 3.573
8 × exp(−0.0226/0.02585) = 3.343
4 × exp(−0.0056/0.02585) = 3.216
8 × exp(−0.0240/0.02585) = 3.167
8 × exp(−0.0244/0.02585) = 3.113
The other 638 orderings add 34.39.
Z = 77.22, so F = −kT ln Z = -0.1124 eV for the cell, or -2.81 meV/atom. The mean ΔE is 0.0309 eV, so S = ln Z + ⟨ΔE⟩/kT = 4.347 + 1.197 = 5.544 k for the cell, against ln 5040 = 8.525 k for a random arrangement.

At 900 K, kT = 0.07756 eV. For F2, the 10 largest terms g exp(−ΔE/kT), with ΔE in eV for the cell of 40 atoms above its lowest ordering, and g the number of arrangements that an ordering stands for:
8 × exp(−0.0000/0.07756) = 8
8 × exp(−0.0122/0.07756) = 6.836
8 × exp(−0.0130/0.07756) = 6.762
8 × exp(−0.0147/0.07756) = 6.617
8 × exp(−0.0175/0.07756) = 6.386
8 × exp(−0.0208/0.07756) = 6.115
8 × exp(−0.0226/0.07756) = 5.981
8 × exp(−0.0240/0.07756) = 5.874
8 × exp(−0.0244/0.07756) = 5.841
8 × exp(−0.0246/0.07756) = 5.823
The other 638 orderings add 217.1.
Z = 281.4, so F = −kT ln Z = -0.4374 eV for the cell, or -10.93 meV/atom. The mean ΔE is 0.0869 eV, so S = ln Z + ⟨ΔE⟩/kT = 5.640 + 1.121 = 6.761 k for the cell, against ln 5040 = 8.525 k for a random arrangement.

The lowest ordering of F2:
P1; a 5.828, b 8.007, c 11.832, α 89.8, β 86.1, γ 89.3
K 0.472 0.246 0.244
K 0.984 0.247 0.500
K 0.542 0.753 0.756
K 0.019 0.749 0.998
K 0.972 0.748 0.509
K 0.456 0.746 0.238
K 0.021 0.251 0.002
K 0.549 0.258 0.758
Mn 0.980 0.501 0.250
Zn 0.478 0.502 0.500
Zn 0.043 0.001 0.763
Co 0.516 0.001 0.000
Co 0.519 0.500 0.999
Cu 0.032 0.499 0.756
Cu 0.958 0.998 0.240
Pt 0.479 0.001 0.502
F 0.252 0.485 0.124
F 0.853 0.007 0.639
F 0.713 0.499 0.615
F 0.952 0.243 0.255
F 0.225 0.473 0.619
F 0.768 0.009 0.115
F 0.743 0.493 0.122
F 0.340 0.024 0.659
F 0.269 0.017 0.122
F 0.509 0.247 0.481
F 0.050 0.737 0.747
F 0.508 0.750 0.008
F 0.445 0.756 0.520
F 0.980 0.755 0.225
F 0.534 0.251 0.989
F 0.021 0.262 0.772
F 0.265 0.994 0.883
F 0.792 0.518 0.876
F 0.114 0.984 0.369
F 0.714 0.530 0.374
F 0.773 0.983 0.878
F 0.301 0.505 0.877
F 0.622 0.979 0.347
F 0.229 0.502 0.379
K has 8 to 12 F at 2.51–3.16 Å (uncounted ones from 3.05); Mn has 6 F at 2.06–2.18 Å; Zn has 6 F at 1.89–2.12 Å; Co has 6 F at 1.97–2.09 Å; Cu has 4 or 5 F at 1.83–2.19 Å (uncounted ones from 2.22); Pt has 4 F at 1.96–1.99 Å.
Volume 13.77 Å³/atom. Energy +1.3 meV/atom.

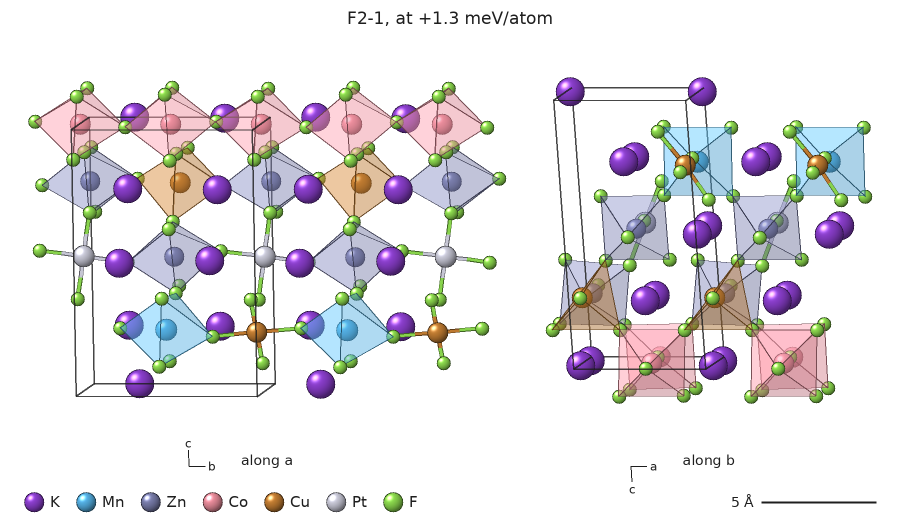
F2-1, at +1.3 meV/atom, seen along a (left) and along b (right), with its conventional cell outlined. Polyhedra are drawn round Mn, Zn, Co and Cu where four to nine neighbours enclose it, and the bonds of K are left out.

The special quasirandom structure of F2, relaxed:
P1; a 5.771, b 8.173, c 11.554, α 89.9, β 89.9, γ 90.0
K 0.508 0.243 0.250
K 0.993 0.247 0.500
K 0.494 0.754 0.750
K 0.008 0.758 0.001
K 0.994 0.751 0.500
K 0.509 0.756 0.250
K 0.008 0.240 0.999
K 0.492 0.243 0.749
Mn 0.493 0.999 0.500
Zn 0.997 0.499 0.743
Zn 0.991 0.998 0.750
Co 0.497 0.499 0.500
Co 0.004 0.499 0.257
Cu 0.508 0.999 0.999
Cu 0.012 0.000 0.250
Pt 0.504 0.499 0.999
F 0.204 0.496 0.113
F 0.736 0.000 0.633
F 0.717 0.498 0.638
F 0.008 0.249 0.255
F 0.216 0.497 0.607
F 0.792 0.001 0.131
F 0.725 0.499 0.152
F 0.227 0.001 0.621
F 0.285 0.003 0.121
F 0.495 0.253 0.499
F 0.992 0.748 0.744
F 0.506 0.766 0.002
F 0.492 0.745 0.502
F 0.012 0.750 0.252
F 0.513 0.232 0.996
F 0.989 0.249 0.748
F 0.233 0.997 0.868
F 0.804 0.502 0.887
F 0.241 0.999 0.368
F 0.780 0.501 0.393
F 0.741 0.995 0.878
F 0.278 0.499 0.847
F 0.748 0.997 0.378
F 0.282 0.500 0.361
K has 12 F at 2.68–3.21 Å; Mn has 6 F at 2.04–2.11 Å; Zn has 6 F at 1.96–2.06 Å; Co has 6 F at 2.01–2.05 Å; Cu has 6 F at 1.87–2.24 Å; Pt has 6 F at 2.17–2.19 Å.
Volume 13.62 Å³/atom. Energy +13.6 meV/atom.

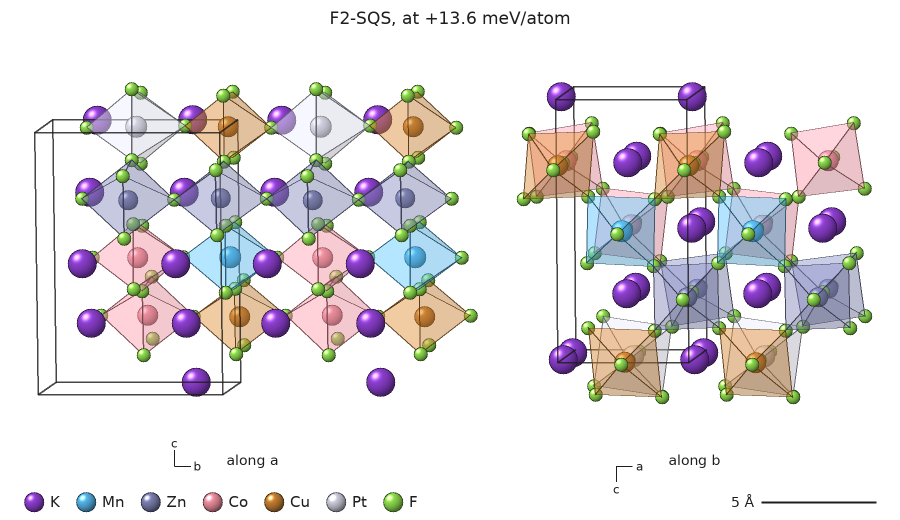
F2-SQS, at +13.6 meV/atom, seen along a (left) and along b (right), with its conventional cell outlined. Polyhedra are drawn round Mn, Zn, Co, Cu and Pt, and the bonds of K are left out.

## Framework F3

Framework F3 was taken from state S289. In its cell of 40 atoms, Mn, Co, Cu, Zn and Pt share sites, which gives 5040 arrangements. With the shared sites taken as alike it has space group I4/mcm, and 64 symmetry operations map the cell on itself. Symmetry leaves 171 distinct ones, and all were relaxed.

The lowest ordering of F3:
C2; a 11.205, b 17.465, c 7.922, α 90.0, β 135.0, γ 90.0
K 4c 0.254 0.497 0.014
K 4c 0.246 0.257 0.985
K 4c 0.741 0.497 0.495
K 4c 0.760 0.257 0.505
Mn 2b 0.500 0.127 0.500
Zn 2a 0.500 0.127 0.000
Zn 2b 0.000 0.389 0.500
Co 2b 0.500 0.365 0.500
Co 2a 0.000 0.127 0.000
Cu 2a 0.500 0.377 0.000
Cu 2a 0.000 0.377 0.000
Pt 2b 0.000 0.127 0.500
F 2a 0.500 0.242 0.000
F 2a 0.000 0.012 0.000
F 4c 0.061 0.127 0.804
F 4c 0.240 0.368 0.232
F 4c 0.244 0.127 0.684
F 4c 0.508 0.368 0.248
F 2b 0.000 0.281 0.500
F 2b 0.500 0.002 0.500
F 4c 0.445 0.127 0.190
F 4c 0.992 0.386 0.752
F 2b 0.500 0.251 0.500
F 2b 0.500 0.474 0.500
F 4c 0.260 0.386 0.768
F 4c 0.245 0.127 0.301
F 2a 0.000 0.242 0.000
F 2a 0.500 0.012 0.000
K has 10 F at 2.70–3.03 Å; Mn has 6 F at 2.07–2.17 Å; Zn has 6 F at 1.89–2.09 Å; Co has 6 F at 1.90–2.09 Å; Cu has 4 F at 1.91 Å; Pt has 4 F at 1.99 Å.
Volume 13.71 Å³/atom. Energy +4.4 meV/atom.

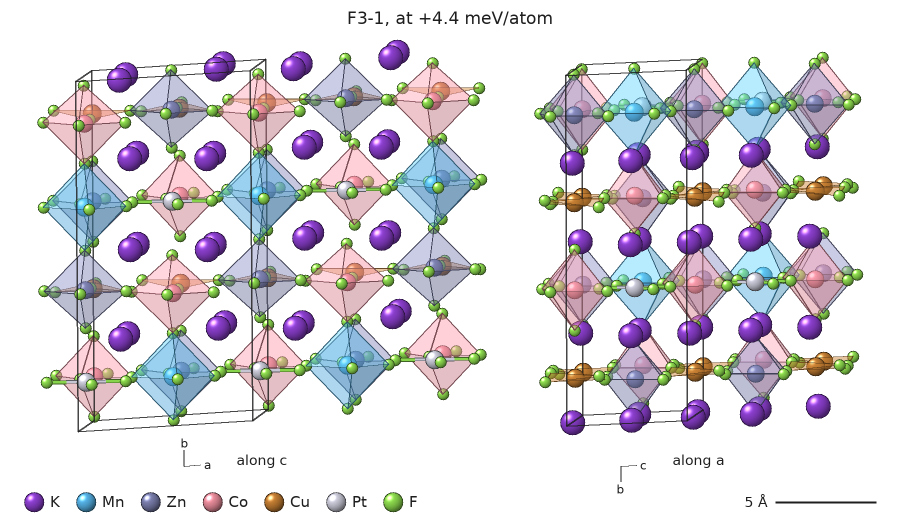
F3-1, at +4.4 meV/atom, seen along c (left) and along a (right), with its conventional cell outlined. Polyhedra are drawn round Mn, Zn, Co and Cu, and the bonds of K are left out.

The special quasirandom structure of F3, relaxed:
P1; a 8.154, b 8.194, c 10.003, α 114.2, β 114.0, γ 90.0
K 0.253 0.742 0.996
K 0.007 0.502 0.507
K 0.251 0.257 0.997
K 0.004 0.009 0.508
K 0.746 0.742 0.997
K 0.505 0.501 0.508
K 0.744 0.257 0.996
K 0.501 0.008 0.507
Mn 0.872 0.873 0.743
Zn 0.128 0.628 0.254
Zn 0.626 0.626 0.250
Co 0.876 0.377 0.751
Co 0.624 0.125 0.248
Cu 0.376 0.877 0.751
Cu 0.381 0.381 0.761
Pt 0.127 0.128 0.254
F 0.747 0.747 0.493
F 0.996 0.998 0.991
F 0.862 0.166 0.248
F 0.376 0.611 0.758
F 0.592 0.375 0.247
F 0.138 0.879 0.749
F 0.749 0.251 0.498
F 0.003 0.503 0.005
F 0.877 0.597 0.254
F 0.383 0.150 0.759
F 0.657 0.875 0.248
F 0.118 0.375 0.754
F 0.256 0.758 0.513
F 0.496 0.996 0.991
F 0.386 0.084 0.247
F 0.878 0.624 0.748
F 0.168 0.395 0.259
F 0.612 0.873 0.749
F 0.259 0.259 0.517
F 0.503 0.505 0.007
F 0.378 0.660 0.255
F 0.870 0.126 0.747
F 0.090 0.865 0.257
F 0.637 0.382 0.755
K has 12 F at 2.68–3.21 Å; Mn has 6 F at 2.02–2.14 Å; Zn has 6 F at 1.96–2.11 Å; Co has 6 F at 1.96–2.09 Å; Cu has 6 F at 1.89–2.21 Å; Pt has 6 F at 2.14–2.19 Å.
Volume 13.64 Å³/atom. Energy +16.7 meV/atom.

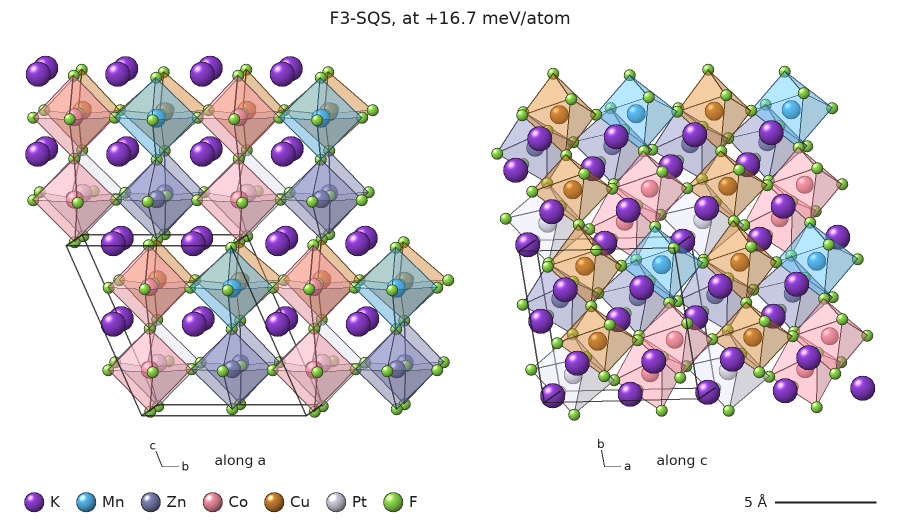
F3-SQS, at +16.7 meV/atom, seen along a (left) and along c (right), with its conventional cell outlined. Polyhedra are drawn round Mn, Zn, Co, Cu and Pt, and the bonds of K are left out.

## Competing phases

643 phases of these elements were relaxed in the same potential. They are known or predicted structures, some with an element swapped. The lowest mixture of them with the composition K8MnZn2Co2Cu2PtF24, by shares of the atoms, with formation energies in eV per atom:
0.0750 of KMnF4 (P21/c), -2.9060
0.2500 of KCoF3 (Pm-3m), -2.6603
0.1000 of K2MnF5 (C2/c), -2.9473
0.2500 of KCuF3 (I4/mcm), -2.3569
0.0562 of K2PtF6 (P-3m1), -2.2695
0.2500 of KZnF3 (Pm-3m), -2.8461
0.0188 of Pt (Fm-3m), 0.0000
The mixture's formation energy is -2.6062 and that of the lowest state of K8MnZn2Co2Cu2PtF24 is -2.5545 eV per atom, so the crystal lies 51.6 meV/atom above the mixture at 0 K, without zero-point energy. At 0 K in this potential, K8MnZn2Co2Cu2PtF24 is unstable against decomposition into KMnF4, KCoF3, K2MnF5, KCuF3, K2PtF6, KZnF3 and Pt. A competing phase that the list lacks would raise that height.

Other phases, with the space group that each started in, its formation energy in eV per atom and its height in meV per atom above that mixture's plane:
KCuF3 (P4/mbm) -2.357, 0
K2MnF5 (C2/m) -2.941, +7
K4Mn3F12 (I41/amd) -2.961, +8
KMnF4 (Cmcm) -2.893, +13
K4Zn3F10 (I4/mmm) -2.859, +14
KMnF4 (P4/n) -2.891, +15
K3Cu2F7 (Ccce) -2.460, +16
K3MnZn2F9 (P-3m1) -2.906, +18
K3Co2F7 (I4/mmm) -2.710, +19
K3Zn2F7 (I4/mmm) -2.864, +20
K2MnF6 (P-3m1) -2.824, +22
K2PtF6 (Fm-3m) -2.247, +23
K3MnF6 (P21/c) -2.949, +23
K2MnF5 (P4/mmm) -2.924, +23
K2MnF6 (P63mc) -2.822, +24
KMnF4 (P21/c) -2.882, +24
K2MnZnF6 (Fm-3m) -2.937, +26
K4Mn3F12 (R-3m) -2.942, +27
K2MnF6 (Fm-3m) -2.817, +29
K2MnF6 (I4/mmm) -2.817, +29
K2CuF4 (I41/acd) -2.531, +30
K2CuF4 (Cmce) -2.531, +30
K2PtF6 (P321) -2.238, +32
K4Cu3F10 (I4/mmm) -2.407, +34
K2CoF4 (I4/mmm) -2.744, +34
K3Mn2ZnF9 (P-3m1) -2.968, +34
K3Cu2F7 (I4/mmm) -2.441, +35
K2ZnF4 (I4/mmm) -2.874, +36
K2CuF4 (I4/mcm) -2.525, +36
K2CuF4 (I4/mmm) -2.518, +42
KMnF3 (I4/mcm) -3.032, +48
KMnF3 (P21/m) -3.032, +48
KMnF3 (Imma) -3.032, +49
K3PtF7 (P4/mbm) -2.365, +50
KCu3F7 (C2/c) -2.047, +50
KMnF3 (Pm-3m) -3.029, +51
K3MnF7 (P4/mbm) -2.833, +54
K3Mn4F12 (Im-3m) -2.971, +56
K4Co3F12 (R-3m) -2.581, +57
K3CoF6 (P21/c) -2.703, +59
Pt (P63/mmc) 0.059, +59
K3Mn5F15 (P4/mbm) -2.930, +61
ZnCoF4 (P21/c) -2.480, +62
K2Co2F7 (Cmcm) -2.541, +62
K4Mn3F10 (I4/mmm) -3.017, +62
CoF2 (P42/mnm) -2.324, +63
K3CoF6 (I4/m) -2.699, +63
K2Zn3F8 (C2/m) -2.747, +65
ZnF2 (P42/mnm) -2.630, +66
CuF2 (P21/c) -1.815, +66
K2Co3F8 (C2/m) -2.530, +67
K3Mn2F7 (I4/mmm) -3.011, +67
K4Cu3F10 (C2/m) -2.373, +68
K3MnF6 (Fm-3m) -2.904, +68
ZnF2 (Pbcn) -2.628, +68
KMn2F7 (C2/c) -2.803, +70
Co2CuF6 (P42/mnm) -2.145, +73
CoF2 (Pbcn) -2.311, +76
CoCuF4 (Cmmm) -2.058, +76
K3CoF6 (Fm-3m) -2.685, +77
KMn2F6 (Fm-3m) -2.887, +79
K2MnF4 (I4/mmm) -2.996, +82
Zn2CuF6 (P42/mnm) -2.343, +82
MnCu5F12 (C2/m) -1.999, +83
K2Cu3F8 (P4/mmm) -2.163, +84
K2CoF5 (C2/m) -2.600, +85
CuF2 (Pbca) -1.795, +86
MnCo2F6 (P42/mnm) -2.533, +86
KZn2F5 (Cmcm) -2.703, +87
KMn2F6 (C2/m) -2.877, +89
KCoF4 (Pbcm) -2.466, +90
Pt (Im-3m) 0.090, +90
MnCuF4 (P21/c) -2.393, +91
K4ZnF6 (R-3c) -2.874, +95
MnCoF4 (P21/c) -2.640, +96
MnZnF4 (P21/c) -2.794, +98
KMn3F10 (Fddd) -2.760, +99
KMn4F12 (Im-3m) -2.799, +100
MnCu2F6 (P42/mnm) -2.180, +103
ZnCuF4 (C2/c) -2.185, +103
KCoF4 (Cmcm) -2.452, +104
K2PtF4 (C2/m) -2.231, +106
Mn2CoF6 (P42/mnm) -2.746, +106
Mn2ZnF6 (P42/mnm) -2.849, +107
KMn2F7 (Cc) -2.764, +109
K3CuF5 (P4/mbm) -2.562, +112
KPtF5 (P212121) -1.928, +112
KCoF4 (P21/c) -2.443, +113
KCoCuF6 (P21/c) -2.217, +114
K2Mn3F8 (C2/m) -2.967, +115
Mn2CuF6 (P21/c) -2.570, +115
ZnCuF4 (Ibam) -2.169, +119
CuPt7 (Fm-3m) -0.077, +120
K4MnF6 (R-3c) -2.955, +120
KMn3F9 (P6/mmm) -2.799, +123
MnF2 (P42/mnm) -2.962, +124
K3Co2F9 (P-3m1) -2.504, +126
MnF2 (Pbcn) -2.960, +126
CuPt8 (I4/mmm) -0.048, +127
K2MnF4 (C2/c) -2.950, +128
KMnF5 (P212121) -2.653, +128
K2MnF4 (P4322) -2.949, +129
K3ZnF5 (I4/mcm) -2.817, +129
K3Cu4F12 (Im-3m) -2.131, +134
Mn2CuF7 (P-1) -2.485, +134
Mn2F5 (P-1) -2.800, +136
KMn2F6 (P21/c) -2.830, +136
MnZnF5 (C2/c) -2.630, +139
CoF2 (P4/nbm) -2.244, +142
ZnCuF4 (I4/mcm) -2.146, +142
MnF3 (C2/c) -2.676, +148
MnF3 (P-1) -2.676, +148
Mn3F7 (C2) -2.830, +151
MnZnF4 (P-1) -2.740, +151
MnF3 (Pnma) -2.671, +152
KF (Fm-3m) -2.916, +155
Mn2F5 (C2/c) -2.779, +158
MnF2 (P4/nbm) -2.926, +160
ZnCoF4 (C2/c) -2.380, +161
Mn3PtF12 (P-1) -2.335, +164
K3CuF6 (P21/c) -2.444, +166
K4Cu3F12 (I41/amd) -2.231, +167
Mn7F16 (R-3) -2.825, +170
KMnF5 (P-1) -2.609, +173
CoPtF6 (R-3) -1.739, +174
KMn2F6 (P321) -2.790, +176
K3Cu5F15 (P4/mbm) -2.028, +177
ZnPtF6 (R-3) -1.848, +181
KMnF5 (Cmmm) -2.600, +181
MnPtF6 (R-3) -1.993, +182
CuPt5 (Cmmm) -0.079, +182
MnF3 (P4/mbm) -2.640, +183
MnCoF6 (R-3) -2.367, +194
KPtF5 (C2/c) -1.845, +195
CuPtF6 (P-1) -1.524, +199
K3Zn4F12 (Im-3m) -2.578, +202
CoCuF5 (C2/c) -1.914, +205
KCu3F8 (C2/m) -1.885, +207
K3Cu2F6 (I4/mmm) -2.308, +208
Mn2F5 (C2/c) -2.725, +211
MnZnF6 (R-3) -2.464, +213
ZnCoF5 (P-1) -2.250, +219
ZnCoF5 (Cc) -2.249, +220
ZnCoF5 (C2/c) -2.249, +220
KF (Pm-3m) -2.851, +220
KCu4F8 (C2/m) -1.831, +221
K2CuF5 (P4/mmm) -2.272, +223
K2CoF6 (Fm-3m) -2.390, +223
K2CoF6 (I4/mmm) -2.389, +223
K2CoF6 (P63mc) -2.389, +223
ZnCoF5 (P21/c) -2.245, +224
K2CoF6 (P-3m1) -2.387, +226
Cu3Pt13 (Amm2) -0.067, +228
MnCuF6 (R-3) -2.143, +228
KMn2F9 (P-1) -2.500, +234
Co2F5 (Fdd2) -2.096, +240
KCu2F4 (I41/a) -1.952, +247
KCu2F6 (P-31m) -1.909, +253
K4Cu3F12 (Im-3) -2.140, +258
CuPt4 (R-3m) -0.055, +259
Cu2Pt7 (P-31m) -0.086, +263
CoF3 (R-3c) -2.035, +264
CuPt3 (Cmmm) -0.124, +269
ZnPt8 (I4/mmm) -0.170, +277
CoPt8 (I4/mmm) -0.063, +280
KCuF4 (P-1) -2.021, +282
KMn2F9 (P1) -2.451, +282
KCu7F12 (Im-3) -1.693, +284
KCuF4 (I4/mcm) -2.016, +287
CoF3 (P321) -2.006, +292
KCuF4 (P21/c) -2.007, +296
ZnPt7 (Fm-3m) -0.205, +297
KPtF6 (R-3) -1.732, +308
Mn2F7 (P21) -2.427, +309
Mn2F7 (P21) -2.426, +310
CuPt3 (I4/mmm) -0.076, +317
K3Zn5F15 (P4/mbm) -2.417, +319
CoPt7 (Fm-3m) -0.063, +323
KCu3F9 (P6/mmm) -1.765, +323
Mn2F7 (Imma) -2.404, +332
KPtF6 (R-3) -1.706, +334
Mn2F7 (C2/c) -2.401, +335
K4Zn3F12 (I41/amd) -2.442, +343
K6PtF12 (R-3) -2.228, +354
Cu3Pt7 (C2/m) -0.110, +362
K6MnF12 (R-3) -2.493, +363
K6Zn3F14 (P3) -2.471, +363
K3ZnF6 (I4/m) -2.490, +365
ZnCu3Pt12 (P4/mmm) -0.177, +368
K3ZnF6 (P21/c) -2.484, +372
MnPt8 (I4/mmm) -0.205, +372
KCoF5 (Pmc21) -2.091, +391
PtF4 (Fdd2) -1.237, +392
MnCu4Pt15 (P4/mmm) -0.182, +392
Cu2F5 (P-1) -1.509, +394
MnF4 (I41/a) -2.265, +400
K2PtF8 (C2/m) -1.822, +404
ZnCuF5 (P21/c) -1.845, +408
ZnCuF5 (C2/c) -1.843, +409
CuPt2 (Pnma) -0.114, +410
MnF4 (C2/c) -2.253, +413
K3CuF7 (P4/mbm) -2.145, +413
MnPt7 (Fm-3m) -0.233, +415
ZnPt5 (Cmmm) -0.254, +415
KCu4F12 (Im-3m) -1.632, +416
MnF4 (P21/c) -2.249, +417
CoCuF6 (R-3) -1.691, +418
MnCu3Pt12 (P4/mmm) -0.199, +420
K2ZnF5 (Pnma) -2.376, +425
PtF3 (R-3c) -1.099, +427
K2ZnF5 (P4/mmm) -2.370, +431
MnF4 (P42/mnm) -2.230, +436
Cu3Pt5 (R-3m) -0.151, +438
CoPt5 (P4/mmm) -0.066, +449
KZn2F6 (P-31m) -2.250, +456
CoCuPt6 (P4/mmm) -0.122, +460
Cu4Pt7 (P-1) -0.110, +462
ZnCu2F8 (P21/c) -1.666, +465
MnCu2Pt9 (P4/mmm) -0.226, +468
ZnCoF6 (R-3) -1.946, +469
K2CuF6 (Fm-3m) -1.971, +473
Cu3F8 (P21/c) -1.434, +474
KMnF6 (R-3m) -2.199, +489
Cu2Pt3 (R-3m) -0.135, +494
Zn3Pt13 (Amm2) -0.255, +498
CuPt2F12 (P-1) -1.230, +503
K3Zn2F9 (P-3m1) -2.252, +510
Zn2CuPt9 (P4/mmm) -0.282, +519
Co2CuPt9 (P4/mmm) -0.124, +522
K2CuF6 (P42/mnm) -1.913, +531
CoPt4 (I4/mmm) -0.081, +537
Cu5Pt7 (Pmm2) -0.118, +537
KZnF4 (C2/c) -2.164, +547
Zn3CuPt12 (P4/mmm) -0.304, +548
Co2F7 (P21) -1.721, +549
KCu3F10 (Pmc21) -1.535, +549
Co3CuPt12 (P4/mmm) -0.125, +552
ZnPt4 (I4/m) -0.249, +554
Cu3Pt4 (R3) -0.115, +558
MnCuPt6 (P4/mmm) -0.284, +561
MnPt5 (Cmmm) -0.302, +563
Zn4CuPt15 (P4/mmm) -0.317, +565
Co2F7 (C2/c) -1.699, +571
MnCuPt6 (Fm-3m) -0.271, +574
Co2Pt7 (Fmmm) -0.112, +575
CuF3 (R-3c) -1.338, +582
Cu4Pt5 (I4/mmm) -0.103, +595
Cu5Pt6 (P1) -0.116, +598
CuF3 (Im-3) -1.319, +600
CuF3 (P6322) -1.319, +601
CuPt (R-3m) -0.178, +607
Co2F7 (P-1) -1.659, +610
KZn3F9 (P6/mmm) -2.040, +612
K2F3 (Imma) -2.252, +612
CuPt (P-6m2) -0.158, +627
ZnPt3 (Pm-3m) -0.370, +635
Zn4CoPt15 (P4/mmm) -0.322, +636
Zn3CoPt12 (P4/mmm) -0.310, +636
Zn2CoPt9 (P4/mmm) -0.290, +637
ZnCoPt6 (P4/mmm) -0.249, +639
CoPt3 (Pm-3m) -0.130, +643
ZnPt3 (Cmmm) -0.361, +643
KCoF6 (R-3) -1.779, +647
Mn2CuPt9 (P4/mmm) -0.340, +656
PtF5 (P21/c) -1.039, +657
Mn2ZnF12 (P-1) -1.931, +657
CoCuPt4 (P4/mmm) -0.117, +660
KCuF5 (Immm) -1.602, +663
K6ZnF12 (R-3) -2.129, +665
CoPt3 (P4/mmm) -0.106, +666
CoCuF7 (Imma) -1.432, +669
MnZn4Pt15 (P4/mmm) -0.388, +675
CoPt3 (I4/mmm) -0.096, +676
CuPt (Pm-3m) -0.102, +683
MnZn3Pt12 (P4/mmm) -0.393, +685
ZnPt3 (P63/mmc) -0.315, +690
CoPt3 (R-3m) -0.076, +696
MnZn2Pt9 (P4/mmm) -0.401, +701
Mn3CuPt12 (P4/mmm) -0.368, +703
KPt5 (P6/mmm) 0.025, +710
ZnCuF6 (R-3) -1.493, +732
MnZnPt6 (P4/mmm) -0.416, +735
K2ZnF6 (Fm-3m) -1.980, +736
Cu6Pt5 (P1) -0.116, +741
K2CuF7 (Fm-3m) -1.654, +749
Cu5Pt4 (I4/mmm) -0.120, +754
CoF4 (Fdd2) -1.485, +761
CoF4 (I41/a) -1.478, +768
CoF4 (Fdd2) -1.477, +769
Mn2ZnPt9 (P4/mmm) -0.429, +770
Cu7Pt5 (C222) -0.141, +776
Mn2CoPt9 (P4/mmm) -0.343, +779
Cu4Pt3 (R-3) -0.117, +781
Mn3ZnPt12 (P4/mmm) -0.436, +788
Mn3CoPt12 (P4/mmm) -0.371, +794
MnF5 (Pbcm) -1.766, +795
Zn3Pt7 (C2/m) -0.409, +796
Co3Pt7 (C2/m) -0.129, +798
Mn4ZnPt15 (P4/mmm) -0.439, +799
K2CuF8 (C2/m) -1.570, +800
MnF5 (P21) -1.759, +802
Mn4CoPt15 (P4/mmm) -0.388, +804
Cu3Pt2 (R-3m) -0.139, +804
MnF5 (Pnma) -1.753, +808
MnF5 (Cmce) -1.739, +822
ZnCu3Pt4 (I4/mmm) -0.267, +824
PtF6 (Pnma) -0.905, +840
MnPt3 (Pm-3m) -0.455, +842
Cu3Pt2 (P4/mmm) -0.100, +842
ZnCo2F12 (P-1) -1.460, +848
Cu5Pt3 (Cmmm) -0.133, +849
MnCu5Pt6 (Cmmm) -0.230, +857
KF2 (C2) -1.854, +872
MnPt3 (I4/mmm) -0.419, +878
Cu7Pt4 (P-1) -0.119, +880
ZnCu2Pt3 (Cmmm) -0.310, +884
CoPt2 (I4/mmm) -0.145, +884
KF2 (I4/mmm) -1.841, +885
ZnPt2 (Pnma) -0.441, +898
KCuF6 (R-3m) -1.337, +899
KCuF6 (C2/m) -1.335, +901
Cu2Pt (I41/amd) -0.140, +908
MnPt3 (P63/mmc) -0.385, +912
MnCu3Pt4 (I4/mmm) -0.278, +960
KF2 (P42/mnm) -1.764, +962
Cu7Pt3 (C2/m) -0.138, +962
ZnCuPt2 (Fm-3m) -0.405, +992
ZnCuPt2 (P4/mmm) -0.401, +996
CoCuPt2 (P4/mmm) -0.165, +1000
Co3Pt5 (P4/mmm) -0.150, +1008
Zn3Pt5 (Cmmm) -0.498, +1008
Cu5Pt2 (C2/m) -0.112, +1010
Cu8Pt3 (C2/m) -0.128, +1015
Cu3Pt (Pm-3m) -0.146, +1032
Cu3Pt (P4/mmm) -0.143, +1036
ZnCu4Pt3 (Immm) -0.247, +1041
CoF5 (Pnma) -1.163, +1048
Mn2CuPt5 (I4/mmm) -0.445, +1048
Co2Pt3 (I4/mmm) -0.154, +1082
Mn3Pt7 (C2/m) -0.466, +1090
KPt3 (Pmmn) 0.070, +1096
Zn2Pt3 (P4/mmm) -0.500, +1107
Zn2CuPt3 (P4/mmm) -0.474, +1127
CoF6 (C2/c) -1.047, +1139
MnF6 (R-3) -1.345, +1141
MnF6 (Pnma) -1.345, +1141
KF3 (Pnma) -1.406, +1147
Cu4Pt (P42/m) -0.107, +1150
KF3 (P212121) -1.395, +1158
KF3 (P212121) -1.394, +1159
KF3 (P212121) -1.387, +1166
MnF6 (Im-3m) -1.315, +1170
Co5Pt7 (Cm) -0.117, +1170
Zn3CuPt4 (I4/mmm) -0.526, +1177
Cu5Pt (Cmmm) -0.096, +1213
Zn2Cu3Pt3 (Pmmm) -0.368, +1226
Zn4CuPt5 (P4/mmm) -0.538, +1226
ZnCu5Pt2 (Pbam) -0.248, +1236
Zn5CuPt6 (Immm) -0.564, +1241
Co4Pt5 (I4/mmm) -0.131, +1242
MnPt2 (Pnma) -0.483, +1246
KPt2 (P-1) -0.121, +1248
Mn2ZnPt5 (Pbam) -0.536, +1263
MnCuPt2 (P4/mmm) -0.421, +1268
KPt2 (Fd-3m) -0.088, +1281
Mn11Pt21 (P4/mmm) -0.501, +1282
Cu7Pt (Fm-3m) -0.087, +1288
Cu13Pt2 (P-1) -0.070, +1292
Cu6Pt (R-3m) -0.045, +1302
MnCuPt2 (Fm-3m) -0.370, +1320
MnPt2 (Immm) -0.404, +1326
CoF6 (Pnma) -0.859, +1326
Cu8Pt (I4/mmm) -0.069, +1328
CoF6 (Im-3m) -0.839, +1347
ZnPt (P4/mmm) -0.634, +1375
CoPt (P4/mmm) -0.165, +1379
K7Pt12 (P-1) -0.129, +1384
ZnPt (Pm-3m) -0.594, +1414
MnCu5Pt2 (Pbam) -0.215, +1415
Mn3Pt5 (Cmmm) -0.524, +1421
CoPt (R-3m) -0.093, +1452
ZnCu2Pt (P4/mmm) -0.334, +1456
MnZn5Pt6 (Cmmm) -0.626, +1480
KF5 (I41/amd) -0.868, +1512
MnZn3Pt4 (I4/mmm) -0.627, +1528
ZnCu14Pt (Amm2) -0.066, +1560
Cu (Fm-3m) 0.000, +1571
Cu (P63/mmc) 0.003, +1575
Zn6CuPt5 (P2/m) -0.564, +1576
Cu (P63/mmc) 0.008, +1579
Zn6CuPt5 (Cmmm) -0.556, +1583
Co5Pt4 (I4/mmm) -0.132, +1584
Zn6Pt5 (Immm) -0.562, +1629
KZn2Pt3 (P6/mmm) -0.383, +1640
K2Pt3 (Immm) 0.017, +1660
Co4Pt3 (I4/mmm) -0.088, +1677
Zn4CuPt3 (I4/mmm) -0.523, +1682
ZnCu15 (P4/mmm) -0.021, +1704
ZnCu15 (P-6m2) -0.014, +1710

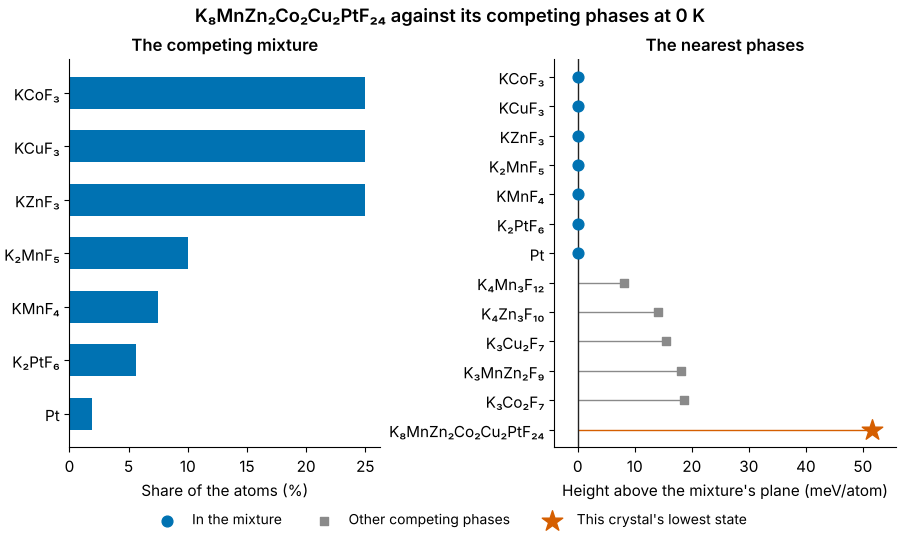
At 0 K the lowest state of K8MnZn2Co2Cu2PtF24 lies 51.6 meV/atom above the lowest mixture of the competing phases that were tried, which by shares of the atoms is 25% KCoF3, 25% KCuF3, 25% KZnF3, 10% K2MnF5, 7.5% KMnF4, 5.6% K2PtF6 and 1.9% Pt. On the right, the lowest form of each nearby phase is set against a plane through the mixture's energies.

## The polymorphs against temperature

A polymorph is one ordered structure, or one framework with all its orderings, and states of nearly the same structure count as one. Its free energy is its static energy, with the free energy of its own orderings if it has any, plus harmonic vibrations, which for a framework are interpolated between those of up to three orderings. The symmetry copies of a framework's lowest ordering don't count as entropy in it. Polymorphs don't mix: at each temperature the crystal takes the one of lowest free energy. The harmonic estimate flatters floppy frameworks, above all when hot, and knows nothing of melting. Orderings are worked out for only a few frameworks at most, so any other polymorph has no entropy of mixing, and its free energy is an upper bound.

The polymorphs in order of free energy at 300 K, with the space group (at a tolerance of its own, so it can differ from the other tables') and the volume in Å³/atom of the lowest state, and the energy in meV per atom above the products: static, and then the free energy at 100, 300, 600 and 900 K:
F1, P1, 13.72: +51.6; +49.6, +46.6, +41.0, +35.0 (orderings of one framework, which takes in F2 and F3)
S147, P1, 13.82: +54.7; +53.2, +51.6, +50.1, +48.9
S400, C2, 13.70: +57.0; +55.0, +53.3, +51.3, +45.3
S492, P1, 13.98: +57.8; +56.0, +53.8, +51.2, +49.0
S416, P2, 13.78: +57.1; +55.7, +54.3, +53.0, +52.0
S366, C2, 13.68: +56.5; +55.3, +54.4, +53.6, +52.6 (its lowest state is S343)
S696, P-1, 13.68: +60.7; +58.2, +55.6, +52.2, +48.9 (its lowest state is S689)
S764, P1, 13.71: +61.9; +59.4, +56.8, +53.1, +49.6 (its lowest state is S739)
S931, P1, 13.74: +64.7; +61.2, +57.0, +51.1, +45.2
S730, P1, 13.96: +61.6; +59.6, +57.0, +53.9, +51.0
S675, P1, 13.68: +60.4; +58.8, +57.3, +55.9, +54.7
S1179, P1, 13.67: +66.8; +62.3, +57.6, +50.6, +43.5 (soft modes, so its free energy is rough)
S1138, P1, 13.74: +66.0; +62.7, +58.2, +51.7, +45.3 (its lowest state is S1086)
S1178, Cm, 13.66: +66.8; +62.5, +58.5, +52.4, +46.4
S1674, P1, 14.68: +85.4; +83.4, +81.3, +78.9, +76.7 (vibrations borrowed from the most alike state)
S1691, P1, 13.73: +88.8; +87.0, +84.8, +82.3, +80.0 (vibrations borrowed from the most alike state)

Would K8MnZn2Co2Cu2PtF24 split into other compounds? At each temperature in K, its lowest polymorph, that polymorph's free energy in meV per atom above the products', so that it splits where this is positive, and the reaction:
0 (static): S1, +51.6; 4 K8MnZn2Co2Cu2PtF24 → 2 KMnF4 + 8 KCoF3 + 2 K2MnF5 + 8 KCuF3 + K2PtF6 + 8 KZnF3 + 3 Pt
100: F1, +49.6; 4 K8MnZn2Co2Cu2PtF24 → 2 KMnF4 + 8 KCoF3 + 2 K2MnF5 + 8 KZnF3 + 3 Pt + 8 KCuF3 + K2PtF6
200: F1, +48.3; 4 K8MnZn2Co2Cu2PtF24 → 2 KMnF4 + 8 KCoF3 + 2 K2MnF5 + 8 KZnF3 + 3 Pt + 8 KCuF3 + K2PtF6
300: F1, +46.6; 3 K8MnZn2Co2Cu2PtF24 → K4Mn3F12 + 6 KCoF3 + 6 KZnF3 + 2 Pt + 6 KCuF3 + K2PtF6
450: F1, +44.0; 3 K8MnZn2Co2Cu2PtF24 → K4Mn3F12 + 6 KCoF3 + 6 KZnF3 + 2 Pt + 6 KCuF3 + K2PtF6
600: F1, +41.0; 3 K8MnZn2Co2Cu2PtF24 → K4Mn3F12 + 6 KCoF3 + 6 KZnF3 + 2 Pt + 6 KCuF3 + K2PtF6
750: F1, +37.9; 3 K8MnZn2Co2Cu2PtF24 → K4Mn3F12 + 6 KCoF3 + 6 KZnF3 + 2 Pt + 6 KCuF3 + K2PtF6
900: F1, +35.0; 3 K8MnZn2Co2Cu2PtF24 → K4Mn3F12 + 6 KCoF3 + 6 KZnF3 + 2 Pt + 6 KCuF3 + K2PtF6

In this potential, at 100 and 200 K K8MnZn2Co2Cu2PtF24 is unstable, and would split into K2MnF5, K2PtF6, KCoF3, KCuF3, KMnF4, KZnF3 and Pt; at 300, 450, 600, 750 and 900 K it is unstable, and would split into K2PtF6, K4Mn3F12, KCoF3, KCuF3, KZnF3 and Pt. The products are the lowest mixture of the competing phases at each temperature, as ordered harmonic solids or ideal gases at 1 bar. There are no liquids, so a temperature at which a gas appears is rough. They form no solid solutions, which flatters a hot crystal. Nothing here says how fast it would split. Among the products at 0 K, K2MnF5 came from a known structure with an element swapped.

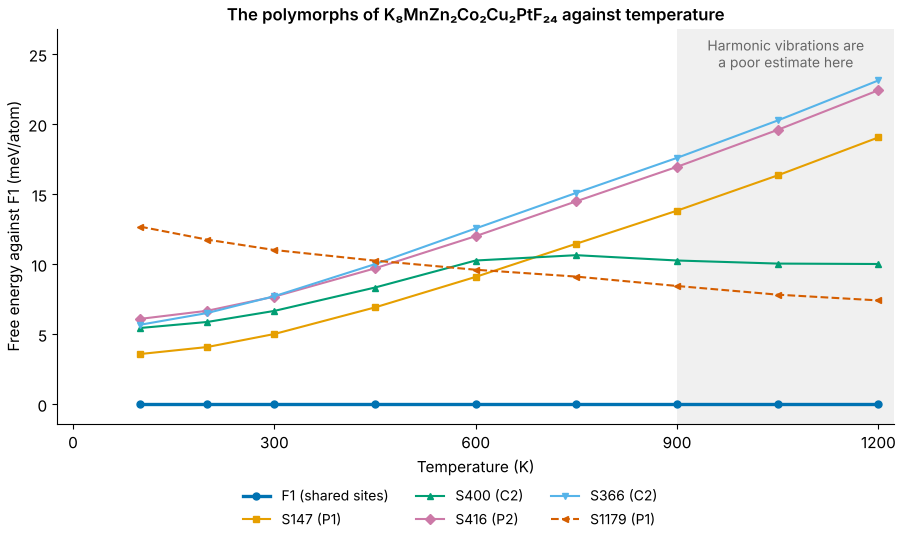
The free energies of the 6 polymorphs that come nearest to the lowest at some temperature up to 900 K, each with harmonic vibrations and any orderings of its own. The lowest is F1 from 100 to 900 K. The next is S147 at 300 K, 5.0 meV/atom higher, and S1179 at 900 K, 8.4 meV/atom higher. Dashed lines are rough: S1179 owes much to soft modes, where the harmonic estimate is poor.

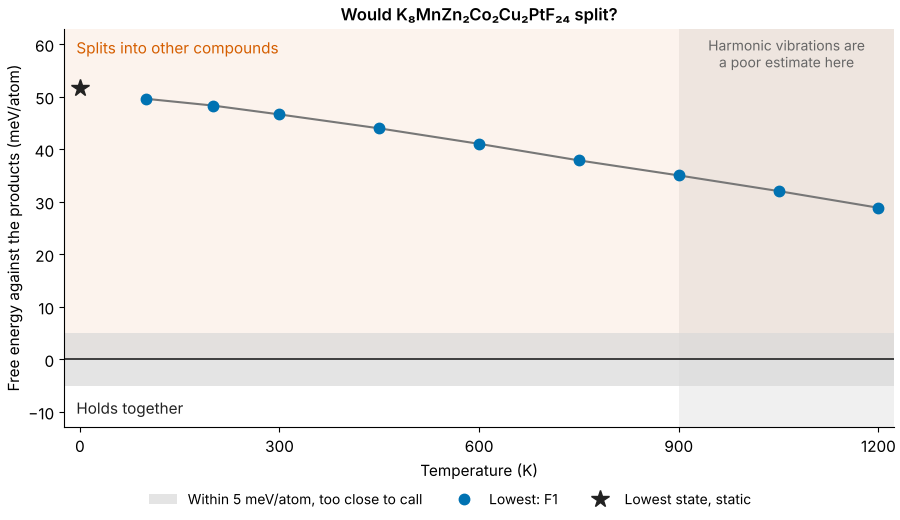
The free energy of the lowest polymorph against the lowest products at each temperature, in the learned potential with harmonic vibrations on both sides. It lies at +46.6 meV/atom at 300 K and +35.0 at 900 K. The products are K2PtF6, K4Mn3F12, KCoF3, KCuF3, KZnF3 and Pt at 300 K, and the same at 900 K. They form no solid solutions, and nothing is allowed to melt.
